# Growing a film: the amorphous limit and substrates: VCo5F20, polymorph S9

The nominal charges in VCo5F20 are V +5, Co +3 and F -1.

Five copies of S1, of 104 atoms each, were melted in the learned potential at 2000 K, which is superheated and no melting point, and held there for 8 ps. Each liquid was relaxed as it stood, and also cooled from 1500 to 400 K at 34.4 K/ps and then relaxed.

To melt it, the crystal was expanded and heated in steps. The slowest element's mean square displacement in each step, as the median of the five, and then in each held liquid over its second half:
```
1200 K  0.80 Å²
1600 K  3.20 Å²
2000 K  9.92 Å²
in the liquids: 20.6 11.2 11.0 12.0 11.3 Å²
```

Energies in meV/atom at 0 K. Strongest Bragg peak (S1 has 0.61; above 0.5 not counted as a glass). Share of the nominal anions bonded to another one.
```
melt  quench   E - E(S1)  V/V(S1)  Bragg peak  paired anions
   1  at once      +81.7     1.06        0.25           0.00
   2  at once     +101.5     1.12        0.16           0.00
   3  at once      +99.4     1.13        0.14           0.00
   4  at once     +104.4     1.09        0.14           0.03
   5  at once      +73.9     1.06        0.15           0.00
   1  cooled       +66.4     1.15        0.14           0.00
   2  cooled       +68.6     1.21        0.11           0.00
   3  cooled       +69.3     1.20        0.12           0.00
   4  cooled       +74.9     1.20        0.14           0.03
   5  cooled       +62.0     1.14        0.16           0.00
at once: 5 glasses, lowest +73.9, mean +92.2, standard deviation 13.5
cooled: 5 glasses, lowest +62.0, mean +68.2, standard deviation 4.7
```

The samples are small and were cooled in picoseconds, so a real amorphous film would lie lower, and the limit is an upper bound. The standard deviation is between melts, and leaves out the error of the potential. Only lattices were compared, with nothing calculated of the interface or of reactions at it. Matches in large cells often arise by chance.

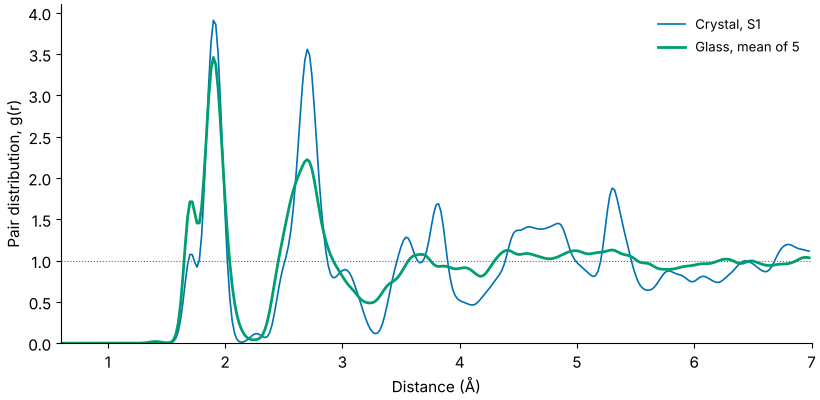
The pair distribution of all atoms in S1 and in the cooled glasses, broadened by 0.05 Å.

Each close polymorph's matches follow. Planes are indexed in the conventional cell on the first line, and a positive strain stretches the film.

```
S9: P1, a b c 4.839 5.292 11.968, angles 80.4 89.8 89.5, from DFT
substrate  face        film plane  cells, film:substrate  area (Å²)  film's strains (%)
Pt         (1 1 1)     (0 1 -1)                     1:10       66.8  +0.24 -0.69
Al2O3      (0 0 0 1)   (0 1 1)                       2:6      117.2  +0.75 -1.86
substrates that match: 2 of 29
```

```
S2: P1, a b c 5.297 9.548 13.624, angles 79.7 83.8 90.0, from DFT
substrate  face        film plane  cells, film:substrate  area (Å²)  film's strains (%)
AlN        (0 0 0 1)   (0 0 1)                       1:6       50.0  +1.41 -2.55
LaAlO3     (0 0 0 1)   (0 0 1)                       1:2       49.6  +1.02 -2.93
CaF2       (1 1 0)     (0 0 1)                       2:5      103.6  +2.18 +0.21
Si         (1 1 0)     (0 0 1)                       2:5      104.4  +2.59 +0.62
GaP        (1 1 0)     (0 0 1)                       2:5      104.6  +2.68 +0.70
substrates that match: 5 of 29
```

```
S1: P1, a b c 5.303 9.557 13.583, angles 79.9 84.5 90.0, from DFT
substrate  face        film plane  cells, film:substrate  area (Å²)  film's strains (%)
AlN        (0 0 0 1)   (0 0 1)                       1:6       50.0  +1.29 -2.64
CaF2       (1 1 0)     (0 0 1)                       2:5      103.6  +2.06 +0.12
Si         (1 1 0)     (0 0 1)                       2:5      104.4  +2.47 +0.53
GaP        (1 1 0)     (0 0 1)                       2:5      104.6  +2.56 +0.61
substrates that match: 4 of 29
```

```
S3: P1, a b c 5.293 9.555 13.708, angles 79.6 89.7 90.0, from DFT
substrate  face        film plane  cells, film:substrate  area (Å²)  film's strains (%)
AlN        (0 0 0 1)   (0 0 1)                       1:6       50.0  +1.49 -2.62
LaAlO3     (0 0 0 1)   (0 0 1)                       1:2       49.6  +1.10 -2.99
SiC        (0 0 0 1)   (0 1 1)                      1:10       81.8  +1.02 +0.50
CaF2       (1 1 0)     (0 1 1)                       1:4       82.9  +2.29 +0.51
Si         (1 1 0)     (0 1 1)                       1:4       83.5  +2.70 +0.92
GaP        (1 1 0)     (0 1 1)                       1:4       83.7  +2.78 +1.00
substrates that match: 6 of 29
```

```
S4: P1, a b c 5.255 9.716 13.723, angles 101.9 96.1 90.2, from DFT
substrate  face        film plane  cells, film:substrate  area (Å²)  film's strains (%)
Al2O3      (0 1 -1 2)  (0 0 1)                       1:2       48.6  -2.15 -2.70
substrates that match: 1 of 29
```

```
S5: P1, a b c 5.290 9.603 13.772, angles 100.5 98.6 90.0, from DFT
substrate  face        film plane  cells, film:substrate  area (Å²)  film's strains (%)
CaF2       (1 1 0)     (0 0 1)                       2:5      103.6  +2.32 -0.36
Si         (1 1 0)     (0 0 1)                       2:5      104.4  +2.73 +0.04
GaP        (1 1 0)     (0 0 1)                       2:5      104.6  +2.82 +0.12
substrates that match: 3 of 29
```

```
S6: P1, a b c 5.290 9.596 13.751, angles 99.7 98.5 90.0, from DFT
substrate  face        film plane  cells, film:substrate  area (Å²)  film's strains (%)
CaF2       (1 1 0)     (0 0 1)                       2:5      103.6  +2.32 -0.29
Si         (1 1 0)     (0 0 1)                       2:5      104.4  +2.74 +0.11
GaP        (1 1 0)     (0 0 1)                       2:5      104.6  +2.82 +0.19
substrates that match: 3 of 29
```

```
S8: P1, a b c 5.257 9.753 13.831, angles 79.2 84.2 89.8, from DFT
substrate  face        film plane  cells, film:substrate  area (Å²)  film's strains (%)
Al2O3      (0 1 -1 2)  (0 0 1)                       1:2       48.6  -2.44 -2.81
CaF2       (1 1 0)     (0 0 1)                       2:5      103.6  +2.98 -1.90
substrates that match: 2 of 29
```

```
S50: P1, a b c 4.940 5.164 13.424, angles 96.6 100.3 90.7, from DFT
substrate  face        film plane  cells, film:substrate  area (Å²)  film's strains (%)
Au         (1 1 1)     (0 1 0)                       1:9       65.6  +1.75 -1.19
Cu         (1 1 1)     (0 1 0)                      1:12       65.9  +1.96 -0.99
substrates that match: 2 of 29
```

```
S46: P1, a b c 7.212 7.221 13.305, angles 88.9 74.3 89.9, from DFT
substrate  face        film plane  cells, film:substrate  area (Å²)  film's strains (%)
InP        (1 1 1)     (0 1 1)                       1:7      105.0  +0.04 -0.18
TiO2       (0 0 1)     (0 0 1)                       2:5      105.0  +0.55 +0.27
LiF        (0 0 1)     (0 0 1)                      2:13      102.8  -0.50 -0.78
MgF2       (0 0 1)     (0 0 1)                       2:5      105.6  +0.82 +0.54
CdTe       (0 0 1)     (0 0 1)                       2:5      106.4  +1.21 +0.93
KBr        (0 0 1)     (0 0 1)                       2:5      106.8  +1.42 +1.14
substrates that match: 6 of 29
```

```
S63: P1, a b c 5.231 9.706 13.889, angles 80.5 79.4 89.9, from DFT
substrate  face        film plane  cells, film:substrate  area (Å²)  film's strains (%)
Al2O3      (0 1 -1 2)  (0 0 1)                       1:2       48.6  -2.04 -2.26
SiC        (0 0 0 1)   (0 1 0)                       1:9       73.6  +1.88 +1.22
MgO        (1 1 1)     (0 1 0)                       1:9       68.3  -1.88 -2.52
LiNbO3     (0 0 0 1)   (0 1 0)                       1:3       68.0  -2.12 -2.76
LaAlO3     (0 0 0 1)   (0 1 0)                       1:3       74.4  +2.40 +1.73
AlN        (0 0 0 1)   (0 1 0)                       1:9       75.0  +2.79 +2.12
substrates that match: 6 of 29
```

```
S65: P1, a b c 7.206 7.233 13.616, angles 89.7 74.8 89.1, from DFT
substrate  face        film plane  cells, film:substrate  area (Å²)  film's strains (%)
TiO2       (0 0 1)     (0 0 1)                       2:5      105.0  +1.21 -0.45
MgF2       (0 0 1)     (0 0 1)                       2:5      105.6  +1.48 -0.19
LiF        (0 0 1)     (0 0 1)                      2:13      102.8  +0.14 -1.50
CdTe       (0 0 1)     (0 0 1)                       2:5      106.4  +1.87 +0.20
KBr        (0 0 1)     (0 0 1)                       2:5      106.8  +2.08 +0.40
InP        (1 1 1)     (0 1 1)                       1:7      105.0  +0.12 -2.87
substrates that match: 6 of 29
```

Those substrates' conventional cells, in Å, as relaxed in r²SCAN+rVV10:
```
Pt       Fm-3m     3.929 3.929 3.929
Al2O3    R-3c      4.750 4.750 12.962
AlN      P6_3mc    3.101 3.101 4.969
LaAlO3   R-3c      5.351 5.351 13.075
CaF2     Fm-3m     5.413 5.413 5.413
Si       Fd-3m     5.434 5.434 5.434
GaP      F-43m     5.439 5.439 5.439
SiC      P6_3mc    3.074 3.074 10.063
Au       Fm-3m     4.103 4.103 4.103
Cu       Fm-3m     3.561 3.561 3.561
InP      F-43m     5.887 5.887 5.887
TiO2     P4_2/mnm  4.583 4.583 2.951
LiF      Fm-3m     3.977 3.977 3.977
MgF2     P4_2/mnm  4.595 4.595 3.030
CdTe     F-43m     6.523 6.523 6.523
KBr      Fm-3m     6.537 6.537 6.537
MgO      Fm-3m     4.187 4.187 4.187
LiNbO3   R3c       5.115 5.115 13.844
```
